# The orderings of NaZn6Cu6Ag5I24 on framework F4

The nominal charges in NaZn6Cu6Ag5I24 are Na +1, Zn +2, Cu +1, Ag +1 and I -1. This lists ways in which its elements can be arranged on one framework, each relaxed, atoms and cell together. These energies come from a learned interatomic potential, not from DFT, and are for static structures at zero pressure.

Framework F4 was taken from state S2427. In its cell of 42 atoms, Na and Ag share sites, which gives 6 arrangements. With the shared sites taken as alike it has space group P1, and 1 symmetry operations map the cell on itself. Symmetry leaves 6 distinct ones, and all were relaxed.

The mean cell, in Å and degrees: a 4.305, b 14.732, c 22.357, α 75.9, β 90.2, γ 90.4
Its other atoms, in fractional coordinates:
Zn 0.902 0.291 0.037
Zn 0.932 0.704 0.367
Zn 0.424 0.311 0.360
Zn 0.433 0.758 0.645
Zn 0.854 0.834 0.954
Zn 0.424 0.222 0.689
Cu 0.922 0.180 0.519
Cu 0.407 0.933 0.781
Cu 0.417 0.180 0.196
Cu 0.930 0.682 0.547
Cu 0.425 0.421 0.861
Cu 0.434 0.682 0.183
I 0.919 0.279 0.154
I 0.400 0.394 0.990
I 0.425 0.280 0.485
I 0.432 0.785 0.523
I 0.434 0.008 0.197
I 0.353 0.918 0.985
I 0.930 0.644 0.671
I 0.932 0.877 0.362
I 0.410 0.917 0.669
I 0.452 0.600 0.821
I 0.926 0.415 0.331
I 0.429 0.648 0.317
I 0.905 0.851 0.836
I 0.928 0.565 0.478
I 0.427 0.400 0.661
I 0.731 0.658 0.999
I 0.922 0.152 0.644
I 0.924 0.355 0.825
I 0.852 0.136 0.004
I 0.427 0.106 0.802
I 0.924 0.021 0.498
I 0.437 0.506 0.177
I 0.933 0.786 0.158
I 0.413 0.164 0.319
The shared sites:
1 0.423 0.991 0.419
2 0.936 0.995 0.119
3 0.970 0.621 0.893
4 0.426 0.443 0.533
5 0.941 0.162 0.875
6 0.950 0.611 0.120

Each line gives the elements on the shared sites in that order, the space group before relaxing if it isn't P1, the number of arrangements that symmetry makes the same as this one, the relaxed volume in Å³/atom, and the energy in meV per atom above the lowest state of NaZn6Cu6Ag5I24 that the search found. 

Ag Ag Ag Ag Na Ag, ×1, 32.82, +54.6
Ag Ag Ag Na Ag Ag, ×1, 32.84, +57.1
Ag Na Ag Ag Ag Ag, ×1, 32.74, +56.9
Ag Ag Ag Ag Ag Na, ×1, 32.63, +60.8
Ag Ag Na Ag Ag Ag, ×1, 32.56, +59.5
Na Ag Ag Ag Ag Ag, ×1, 32.76, +52.2

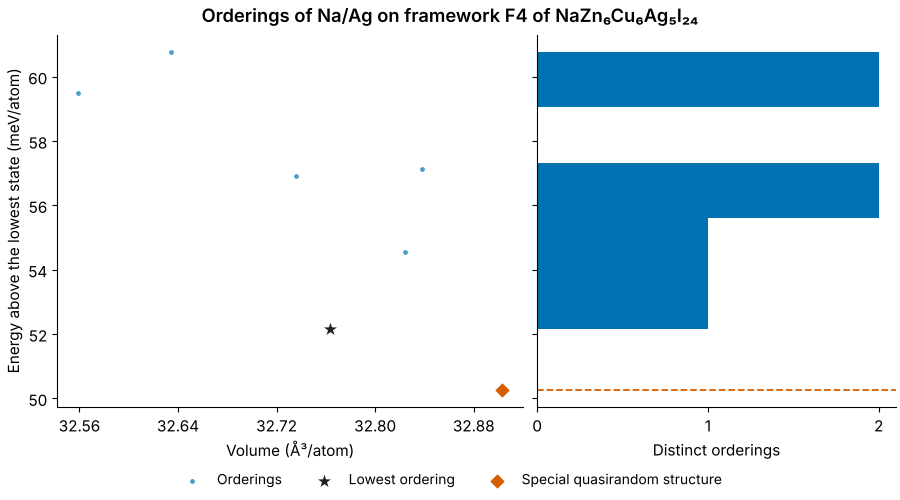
The 6 distinct orderings of Na/Ag in the 42-atom cell of framework F4 lie from +52.2 to +60.8 meV/atom once relaxed. The special quasirandom structure lies at +50.3. The mean over all arrangements is +56.8.
